# The orderings of Y3Ga5B8O24 on framework F1

The nominal charges in Y3Ga5B8O24 are Y +3, Ga +3, B +3 and O -2. This lists ways in which its elements can be arranged on one framework, each relaxed, atoms and cell together. These energies come from a learned interatomic potential, not from DFT, and are for static structures at zero pressure.

Framework F1 was taken from state S1. In its cell of 40 atoms, Ga and Y share sites, which gives 56 arrangements. With the shared sites taken as alike it has space group R-3c, and 16 symmetry operations map the cell on itself. Symmetry leaves 5 distinct ones, and all were relaxed.

The mean cell, in Å and degrees: a 4.664, b 8.134, c 10.545, α 74.1, β 89.9, γ 89.9
Its other atoms, in fractional coordinates:
B 0.999 0.374 0.374
B 0.997 0.874 0.872
B 0.000 0.126 0.128
B 0.002 0.626 0.626
B 0.501 0.876 0.376
B 0.504 0.377 0.874
B 0.496 0.623 0.125
B 0.501 0.124 0.624
O 0.143 0.519 0.376
O 0.139 0.021 0.873
O 0.706 0.375 0.373
O 0.704 0.874 0.870
O 0.147 0.229 0.374
O 0.650 0.233 0.872
O 0.292 0.126 0.128
O 0.295 0.624 0.627
O 0.851 0.271 0.125
O 0.356 0.270 0.627
O 0.857 0.979 0.127
O 0.858 0.481 0.624
O 0.648 0.022 0.375
O 0.649 0.522 0.877
O 0.208 0.874 0.380
O 0.211 0.376 0.874
O 0.645 0.731 0.373
O 0.147 0.728 0.877
O 0.790 0.625 0.124
O 0.794 0.127 0.621
O 0.350 0.768 0.127
O 0.855 0.770 0.627
O 0.350 0.478 0.125
O 0.355 0.979 0.624
The shared sites:
1 0.500 0.250 0.250
2 0.004 0.253 0.750
3 0.500 0.000 0.999
4 0.501 0.499 0.500
5 0.998 0.747 0.250
6 0.498 0.749 0.750
7 0.000 0.500 0.001
8 0.000 0.000 0.500

Each line gives the elements on the shared sites in that order, the space group before relaxing if it isn't P1, the number of arrangements that symmetry makes the same as this one, the relaxed volume in Å³/atom, and the energy in meV per atom above the lowest state of Y3Ga5B8O24 that the search found. 

Ga Y Y Ga Y Ga Ga Ga, P-1, ×8, 9.62, +18.2
Ga Ga Y Y Ga Ga Ga Y, P-1, ×8, 9.62, 0.0
Y Y Y Ga Ga Ga Ga Ga, ×16, 9.63, +21.4
Y Ga Y Ga Y Ga Ga Ga, ×16, 9.60, +6.7
Ga Y Ga Ga Y Ga Y Ga, P-1, ×8, 9.70, +20.4

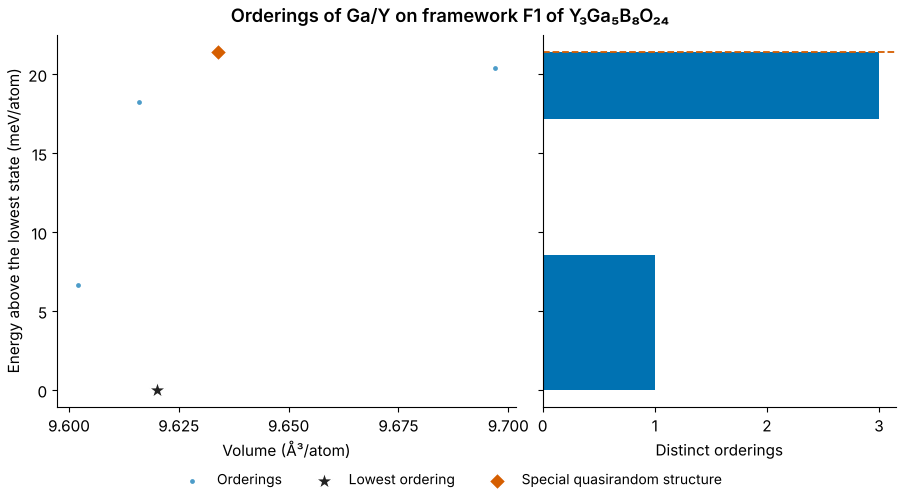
The 5 distinct orderings of Ga/Y in the 40-atom cell of framework F1 lie from 0.0 to +21.4 meV/atom once relaxed. The special quasirandom structure lies at +21.4. The mean over all arrangements is +13.5.
